# Inelastic neutron scattering: K6Rb6Tl6Hg7Au7F32, polymorph S103

The nominal charges in K6Rb6Tl6Hg7Au7F32 are K +1, Rb +1, Tl +1, Hg +1, Au +1 and F -1.

The phonons here are calculated in the learned interatomic potential that was used for the structure search.

A neutron that creates a phonon loses that phonon's energy, so the scattering at each momentum transfer Q maps the spectrum. For one mode of angular frequency ω and eigenvector e, the strength is |Σ b·exp(−Q·U·Q/2)·(Q·e)/√m|²·(n + 1)·ħ/(2ω). Σ runs over the primitive cell's N atoms, b is the natural element's coherent scattering length in pymatgen's table, U the atom's mean square displacement, m its mass and n the mode's occupation. The dynamical matrix is taken at Q with the atoms' positions in its phases, so e already holds the phase factor through which the atoms interfere. S(Q, E) is the sum of the strengths in an energy bin, averaged over the directions of Q, and divided by N and by the bin's width. Modes under 0.1 THz are left out.

## Polymorph S103

The phonons are the learned potential's, from a supercell of 2368 atoms. In each of 40 shells of Q, 0.25 1/Å thick, 100 vectors were drawn at random. The table gives S(Q, E) in thousandths of fm² per meV and atom, averaged over ranges of Q in 1/Å. Empty rows are skipped. Below the optical modes the scattering comes from few of the vectors, and is the least sure. Warming fills the low modes, but its thermal factor also weakens every one-phonon line, so the warm spectrum can lie under the cold one at high energies.

| Energy (meV) | 20 K, Q 0 to 2 | 20 K, Q 2 to 4 | 20 K, Q 4 to 6 | 20 K, Q 6 to 8 | 20 K, Q 8 to 10 | 300 K, Q 2 to 10 |
| --- | --- | --- | --- | --- | --- | --- |
| 0.0 to 1.6 | 3.5 | 36.1 | 116.0 | 173.9 | 232.3 | 606.3 |
| 1.6 to 3.1 | 8.6 | 126.4 | 299.5 | 545.8 | 797.6 | 1276.2 |
| 3.1 to 4.7 | 9.1 | 121.9 | 294.0 | 530.4 | 794.8 | 956.4 |
| 4.7 to 6.3 | 7.9 | 100.1 | 234.0 | 414.6 | 646.6 | 611.0 |
| 6.3 to 7.8 | 5.9 | 75.5 | 181.5 | 324.6 | 487.2 | 388.4 |
| 7.8 to 9.4 | 5.2 | 58.8 | 142.6 | 255.0 | 367.6 | 253.8 |
| 9.4 to 11.0 | 4.1 | 43.2 | 104.8 | 182.7 | 264.9 | 157.7 |
| 11.0 to 12.5 | 3.9 | 37.5 | 92.1 | 162.4 | 234.6 | 126.2 |
| 12.5 to 14.1 | 4.0 | 40.0 | 95.2 | 166.3 | 231.8 | 112.4 |
| 14.1 to 15.7 | 3.7 | 35.7 | 87.1 | 149.0 | 209.7 | 92.1 |
| 15.7 to 17.2 | 3.8 | 32.4 | 79.4 | 135.4 | 183.0 | 75.6 |
| 17.2 to 18.8 | 3.2 | 25.2 | 62.0 | 104.1 | 147.8 | 59.2 |
| 18.8 to 20.4 | 3.8 | 27.3 | 67.8 | 115.2 | 159.0 | 61.4 |
| 20.4 to 21.9 | 3.4 | 22.8 | 57.7 | 98.6 | 135.5 | 50.4 |
| 21.9 to 23.5 | 3.5 | 20.9 | 52.2 | 86.9 | 122.0 | 41.9 |
| 23.5 to 25.0 | 4.2 | 24.2 | 58.7 | 98.9 | 140.6 | 45.3 |
| 25.0 to 26.6 | 3.6 | 19.6 | 47.9 | 82.5 | 113.2 | 37.1 |
| 26.6 to 28.2 | 4.0 | 21.8 | 53.6 | 88.6 | 123.3 | 38.9 |
| 28.2 to 29.7 | 3.0 | 16.6 | 41.7 | 72.6 | 98.8 | 30.0 |
| 29.7 to 31.3 | 2.7 | 13.7 | 34.6 | 61.7 | 80.0 | 24.6 |
| 31.3 to 32.9 | 3.0 | 15.0 | 40.0 | 68.2 | 93.2 | 28.8 |
| 32.9 to 34.4 | 1.3 | 6.2 | 16.2 | 29.4 | 38.8 | 12.0 |
| 34.4 to 36.0 | 1.2 | 5.9 | 16.2 | 26.4 | 37.5 | 11.6 |
| 36.0 to 37.6 | 1.6 | 9.8 | 24.8 | 42.0 | 57.8 | 17.5 |
| 37.6 to 39.1 | 1.5 | 9.1 | 22.9 | 39.5 | 56.0 | 15.4 |
| 39.1 to 40.7 | 1.2 | 6.9 | 17.8 | 30.6 | 42.4 | 11.6 |
| 40.7 to 42.3 | 0.7 | 3.8 | 10.2 | 17.9 | 24.7 | 7.0 |
| 42.3 to 43.8 | 1.5 | 6.8 | 17.8 | 30.4 | 41.8 | 12.3 |
| 43.8 to 45.4 | 0.5 | 2.6 | 7.2 | 12.8 | 15.6 | 4.8 |
| 45.4 to 47.0 | 1.1 | 4.6 | 12.3 | 21.4 | 29.5 | 7.9 |
| 47.0 to 48.5 | 1.0 | 4.9 | 13.7 | 22.8 | 32.0 | 7.9 |
| 48.5 to 50.1 | 0.5 | 1.9 | 6.2 | 10.3 | 13.7 | 3.7 |
| 50.1 to 51.7 | 0.6 | 2.9 | 7.4 | 13.0 | 17.7 | 4.3 |
| 51.7 to 53.2 | 0.2 | 1.2 | 3.4 | 5.4 | 7.8 | 1.7 |
| 53.2 to 54.8 | 0.8 | 3.0 | 8.6 | 13.7 | 19.4 | 4.5 |
| 57.9 to 59.5 | 0.5 | 1.9 | 4.6 | 7.6 | 11.0 | 2.6 |
| 59.5 to 61.1 | 0.4 | 1.8 | 4.1 | 7.4 | 10.4 | 2.3 |

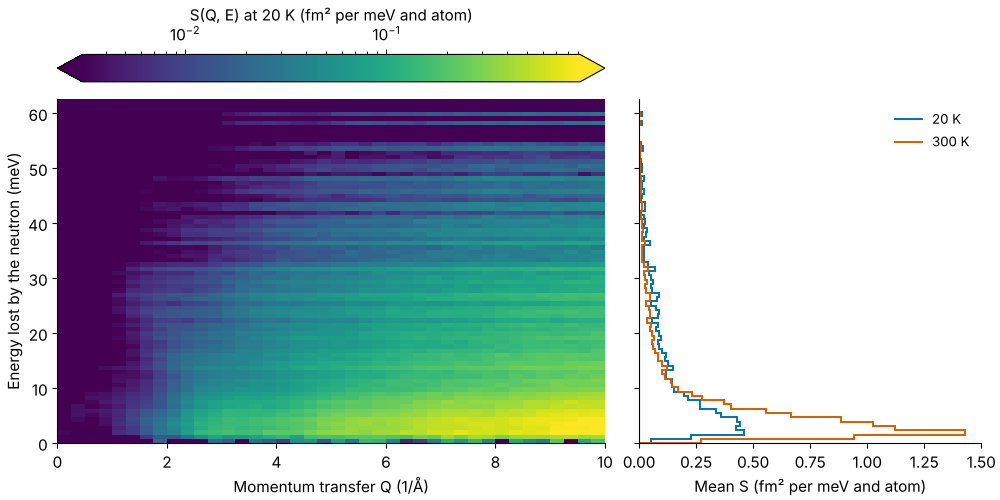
The coherent one-phonon scattering by a powder of S103 at 20 K (left, on a logarithmic scale), and its mean over Q from 2 to 10 1/Å at two temperatures (right). The speckle comes from sampling 100 vectors in each shell of Q.

These are the peaks of the mean spectrum at 20 K. A peak is a bin, 0.78 meV wide, that stands over three combined standard errors above the dip between it and any higher one. The search starts after the first bin that lies wholly above 0.1 THz, and at most the ten highest are listed.

| Energy (meV) | THz | S (fm² per meV and atom) | Standard error of S over ten batches of directions |
| --- | --- | --- | --- |
| 2.0 | 0.47 | 0.4602 | ±0.0095 |
| 13.7 | 3.31 | 0.1498 | ±0.0010 |
| 19.2 | 4.64 | 0.0975 | ±0.0006 |
| 21.5 | 5.21 | 0.0817 | ±0.0009 |
| 23.9 | 5.77 | 0.0853 | ±0.0007 |
| 27.0 | 6.53 | 0.0868 | ±0.0011 |
| 29.4 | 7.10 | 0.0625 | ±0.0007 |
| 31.7 | 7.67 | 0.0706 | ±0.0009 |
| 36.4 | 8.80 | 0.0458 | ±0.0005 |
| 38.7 | 9.37 | 0.0338 | ±0.0006 |

## Limits

As a test, six supercells were drawn from the harmonic phonons' own distribution of displacements, with zero-point motion. This is the rms force that the harmonic constants miss in them, as a share of the whole, at the first of 100, 300 and 600 K where it passes 40%. The test's supercell is smaller than the phonons', and has harmonic constants of its own. A large share need not shift an element's mean frequency much.

| T (K) | All atoms of S103 | F | K | Rb | Au | Hg | Tl |
| --- | --- | --- | --- | --- | --- | --- | --- |
| 300 | 50% | 52% | 52% | 52% | 35% | 56% | 48% |

The bars cover the sampling alone. Incoherent scattering, absorption, scattering by several phonons and the modes' widths are left out, as is which Q and E an instrument can reach. In S103 50% of the rms force at 300 K isn't harmonic, so its values at that temperature and above are rough. No separate long-range electric term is added to the phonons, so the splitting of longitudinal from transverse optical modes is missing at Γ and rough near it. Neutrons are strongly absorbed by natural Hg, and that absorption is left out.
